# Thermoelectric transport: NaTi3Al3Br4Cl18, polymorph F1

The bands are VASP's, in r²SCAN, with a Hubbard U where the polymorph has one.

The nominal charges in NaTi3Al3Br4Cl18 are Na +1, Ti +4, Al +3, Br -1 and Cl -1.

## Thermoelectric transport in NaTi3Al3Br4Cl18 (F1)

The values are means over the orderings F1-1 (1%), F1-1070 (47%) and F1-533 (15%), by the shares that they stand for at 300 K. The other 37% of the polymorph is left out, and may differ. Each is treated as a perfect crystal, so the scattering by disorder among them is left out. The bands, and any rates of scattering, are those of the calculation of the carriers.

## Ordering F1-1

### From the bands alone

The Seebeck coefficient S is the mean entropy that a carrier takes with it, over its charge. It depends on how the time between collisions changes with energy, and not on its size, so with few carriers, all of one kind, the bands nearly settle it. Rigid bands are filled to each doping. Two simple models show how much it hangs on the scattering: one time for all carriers, and a rate in proportion to the density of states, as sound waves give. σ/τ is the conductivity for each second of that one time. A mean S is tr(σS)/tr σ, in which each direction counts by its conductivity, so off-diagonal terms can put it outside the three entries shown. The second model's rate can turn the sign of S, which is that model's doing and no prediction. Where heat excites about as many carriers as the doping gives, electrons and holes cancel in S, which then hangs on the gap and on the ratio of their times.

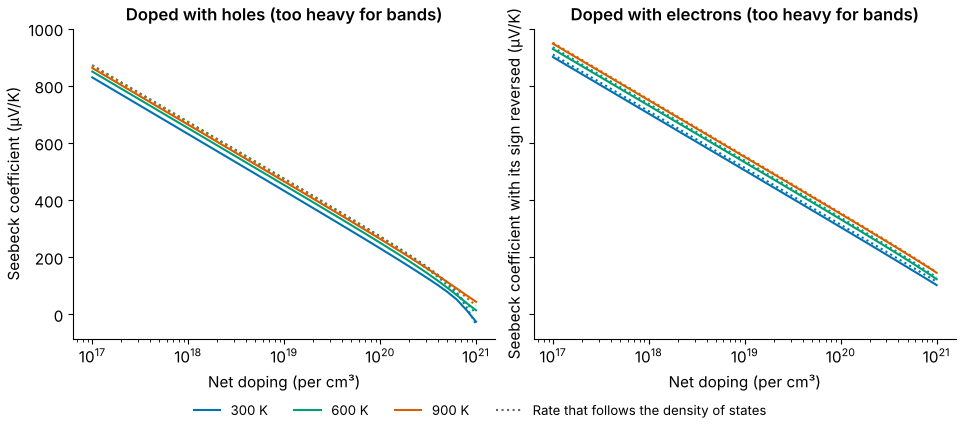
The Seebeck coefficient of ordering F1-1 of NaTi3Al3Br4Cl18 (F1) from its bands alone, for grains side by side. Solid lines give every carrier the same time between collisions, and dotted ones a rate of scattering in proportion to the density of states. Where the carriers are too heavy for bands, the values are only formal.

With holes, which are too heavy for band transport, so that these are formal values, BoltzTraP2's sums give the following, with S in μV/K:

| T (K) | Net doping per cm³ | Fermi level into the band (eV) | S xx | S yy | S zz | Mean S | Mean S in the second model | σ/τ (S/(m s)) |
| --- | --- | --- | --- | --- | --- | --- | --- | --- |
| 300 | 10¹⁷ | −0.211 | +838 | +830 | +845 | +829 | +872 | 8.15×10¹⁴ |
| 300 | 3×10¹⁷ | −0.182 | +743 | +735 | +750 | +735 | +777 | 2.44×10¹⁵ |
| 300 | 10¹⁸ | −0.151 | +639 | +631 | +647 | +631 | +674 | 8.15×10¹⁵ |
| 300 | 3×10¹⁸ | −0.123 | +545 | +536 | +552 | +536 | +579 | 2.44×10¹⁶ |
| 300 | 10¹⁹ | −0.091 | +441 | +432 | +448 | +432 | +475 | 8.13×10¹⁶ |
| 300 | 3×10¹⁹ | −0.062 | +345 | +337 | +352 | +337 | +379 | 2.43×10¹⁷ |
| 300 | 10²⁰ | −0.027 | +239 | +231 | +245 | +231 | +273 | 8.01×10¹⁷ |
| 300 | 3×10²⁰ | +0.015 | +136 | +131 | +137 | +130 | +169 | 2.33×10¹⁸ |
| 300 | 10²¹ | +0.138 | +192 | −21 | −14 | −26 | −35 | 5.05×10¹⁸ |
| 600 | 10¹⁷ | −0.443 | +1001 | +852 | +858 | +850 | +871 | 7.09×10¹⁴ |
| 600 | 3×10¹⁷ | −0.386 | +906 | +757 | +763 | +755 | +777 | 2.13×10¹⁵ |
| 600 | 10¹⁸ | −0.324 | +802 | +653 | +659 | +651 | +673 | 7.09×10¹⁵ |
| 600 | 3×10¹⁸ | −0.267 | +708 | +558 | +564 | +557 | +578 | 2.12×10¹⁶ |
| 600 | 10¹⁹ | −0.204 | +605 | +454 | +460 | +453 | +474 | 7.07×10¹⁶ |
| 600 | 3×10¹⁹ | −0.146 | +511 | +359 | +365 | +357 | +378 | 2.11×10¹⁷ |
| 600 | 10²⁰ | −0.079 | +413 | +253 | +258 | +251 | +270 | 6.95×10¹⁷ |
| 600 | 3×10²⁰ | −0.007 | +336 | +149 | +154 | +147 | +163 | 1.98×10¹⁸ |
| 600 | 10²¹ | +0.125 | +274 | +15 | +50 | +14 | +3 | 4.37×10¹⁸ |
| 900 | 10¹⁷ | −0.688 | +1072 | +863 | +882 | +862 | +870 | 5.67×10¹⁴ |
| 900 | 3×10¹⁷ | −0.603 | +977 | +768 | +788 | +768 | +775 | 1.70×10¹⁵ |
| 900 | 10¹⁸ | −0.510 | +874 | +665 | +684 | +664 | +672 | 5.67×10¹⁵ |
| 900 | 3×10¹⁸ | −0.425 | +779 | +570 | +589 | +569 | +577 | 1.70×10¹⁶ |
| 900 | 10¹⁹ | −0.331 | +675 | +466 | +485 | +465 | +473 | 5.65×10¹⁶ |
| 900 | 3×10¹⁹ | −0.244 | +580 | +371 | +390 | +370 | +377 | 1.69×10¹⁷ |
| 900 | 10²⁰ | −0.146 | +476 | +265 | +285 | +264 | +270 | 5.49×10¹⁷ |
| 900 | 3×10²⁰ | −0.047 | +380 | +164 | +189 | +163 | +166 | 1.53×10¹⁸ |
| 900 | 10²¹ | +0.099 | +255 | +41 | +96 | +44 | +30 | 3.48×10¹⁸ |

With four different tenths of the k-points left out of the fit, the mean S at 300 K and 10¹⁹ holes per cm³ is +435.6, +433.3, +434.7 and +435.7.

With electrons, which are too heavy for band transport, so that these are formal values, BoltzTraP2's sums give the following, with S in μV/K:

| T (K) | Net doping per cm³ | Fermi level into the band (eV) | S xx | S yy | S zz | Mean S | Mean S in the second model | σ/τ (S/(m s)) |
| --- | --- | --- | --- | --- | --- | --- | --- | --- |
| 300 | 10¹⁷ | −0.246 | −953 | −899 | −949 | −901 | −910 | 5.36×10¹³ |
| 300 | 3×10¹⁷ | −0.217 | −859 | −804 | −855 | −806 | −815 | 1.61×10¹⁴ |
| 300 | 10¹⁸ | −0.186 | −755 | −700 | −751 | −702 | −711 | 5.36×10¹⁴ |
| 300 | 3×10¹⁸ | −0.158 | −660 | −606 | −656 | −608 | −616 | 1.61×10¹⁵ |
| 300 | 10¹⁹ | −0.127 | −556 | −502 | −552 | −504 | −513 | 5.34×10¹⁵ |
| 300 | 3×10¹⁹ | −0.098 | −461 | −407 | −458 | −409 | −418 | 1.59×10¹⁶ |
| 300 | 10²⁰ | −0.066 | −355 | −303 | −353 | −305 | −314 | 5.17×10¹⁶ |
| 300 | 3×10²⁰ | −0.036 | −254 | −207 | −256 | −209 | −219 | 1.44×10¹⁷ |
| 300 | 10²¹ | +0.003 | −129 | −101 | −141 | −102 | −114 | 3.75×10¹⁷ |
| 600 | 10¹⁷ | −0.520 | −962 | −927 | −961 | −929 | −935 | 2.77×10¹³ |
| 600 | 3×10¹⁷ | −0.463 | −867 | −833 | −866 | −834 | −841 | 8.32×10¹³ |
| 600 | 10¹⁸ | −0.401 | −763 | −729 | −763 | −730 | −737 | 2.77×10¹⁴ |
| 600 | 3×10¹⁸ | −0.344 | −669 | −634 | −668 | −636 | −642 | 8.32×10¹⁴ |
| 600 | 10¹⁹ | −0.281 | −565 | −530 | −564 | −532 | −538 | 2.77×10¹⁵ |
| 600 | 3×10¹⁹ | −0.224 | −470 | −435 | −469 | −437 | −444 | 8.26×10¹⁵ |
| 600 | 10²⁰ | −0.161 | −366 | −331 | −365 | −333 | −339 | 2.71×10¹⁶ |
| 600 | 3×10²⁰ | −0.102 | −269 | −234 | −268 | −236 | −242 | 7.75×10¹⁶ |
| 600 | 10²¹ | −0.029 | −159 | −121 | −156 | −123 | −130 | 2.17×10¹⁷ |
| 900 | 10¹⁷ | −0.800 | −1015 | −944 | −987 | −948 | −951 | 1.88×10¹³ |
| 900 | 3×10¹⁷ | −0.715 | −920 | −849 | −892 | −853 | −856 | 5.64×10¹³ |
| 900 | 10¹⁸ | −0.622 | −817 | −745 | −788 | −749 | −752 | 1.88×10¹⁴ |
| 900 | 3×10¹⁸ | −0.536 | −722 | −650 | −693 | −654 | −658 | 5.63×10¹⁴ |
| 900 | 10¹⁹ | −0.443 | −618 | −547 | −590 | −551 | −554 | 1.87×10¹⁵ |
| 900 | 3×10¹⁹ | −0.357 | −524 | −452 | −495 | −456 | −459 | 5.60×10¹⁵ |
| 900 | 10²⁰ | −0.263 | −420 | −347 | −391 | −351 | −355 | 1.84×10¹⁶ |
| 900 | 3×10²⁰ | −0.174 | −327 | −251 | −296 | −255 | −258 | 5.31×10¹⁶ |
| 900 | 10²¹ | −0.069 | −229 | −140 | −190 | −146 | −148 | 1.53×10¹⁷ |

With four different tenths of the k-points left out of the fit, the mean S at 300 K and 10¹⁹ electrons per cm³ is −504.0, −503.7, −504.0 and −503.9.

## Ordering F1-1070

### From the bands alone

The Seebeck coefficient S is the mean entropy that a carrier takes with it, over its charge. It depends on how the time between collisions changes with energy, and not on its size, so with few carriers, all of one kind, the bands nearly settle it. Rigid bands are filled to each doping. Two simple models show how much it hangs on the scattering: one time for all carriers, and a rate in proportion to the density of states, as sound waves give. σ/τ is the conductivity for each second of that one time. A mean S is tr(σS)/tr σ, in which each direction counts by its conductivity, so off-diagonal terms can put it outside the three entries shown. The second model's rate can turn the sign of S, which is that model's doing and no prediction. Where heat excites about as many carriers as the doping gives, electrons and holes cancel in S, which then hangs on the gap and on the ratio of their times.

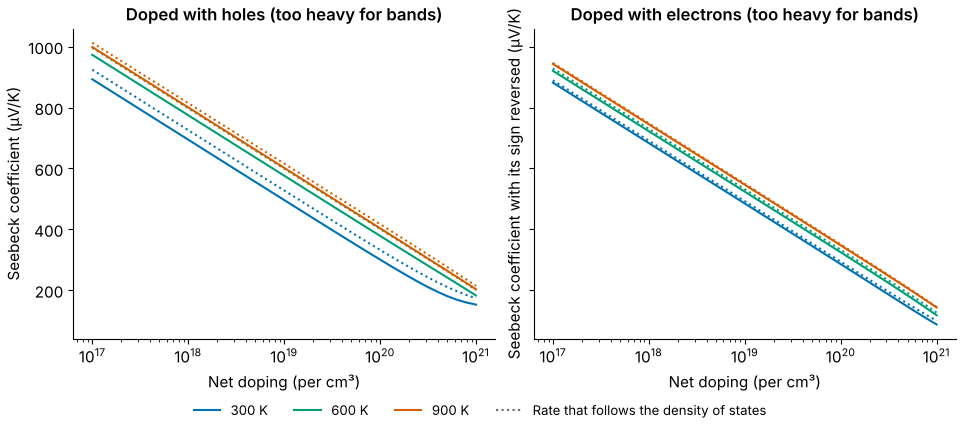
The Seebeck coefficient of ordering F1-1070 of NaTi3Al3Br4Cl18 (F1) from its bands alone, for grains side by side. Solid lines give every carrier the same time between collisions, and dotted ones a rate of scattering in proportion to the density of states. Where the carriers are too heavy for bands, the values are only formal.

With holes, which are too heavy for band transport, so that these are formal values, BoltzTraP2's sums give the following, with S in μV/K:

| T (K) | Net doping per cm³ | Fermi level into the band (eV) | S xx | S yy | S zz | Mean S | Mean S in the second model | σ/τ (S/(m s)) |
| --- | --- | --- | --- | --- | --- | --- | --- | --- |
| 300 | 10¹⁷ | −0.237 | +919 | +885 | +961 | +893 | +924 | 1.46×10¹³ |
| 300 | 3×10¹⁷ | −0.209 | +824 | +790 | +866 | +798 | +829 | 4.39×10¹³ |
| 300 | 10¹⁸ | −0.178 | +720 | +687 | +762 | +694 | +726 | 1.46×10¹⁴ |
| 300 | 3×10¹⁸ | −0.149 | +626 | +592 | +667 | +600 | +631 | 4.39×10¹⁴ |
| 300 | 10¹⁹ | −0.118 | +522 | +488 | +564 | +496 | +528 | 1.46×10¹⁵ |
| 300 | 3×10¹⁹ | −0.090 | +429 | +394 | +469 | +402 | +434 | 4.33×10¹⁵ |
| 300 | 10²⁰ | −0.057 | +328 | +292 | +365 | +300 | +332 | 1.40×10¹⁶ |
| 300 | 3×10²⁰ | −0.025 | +246 | +205 | +267 | +214 | +246 | 3.83×10¹⁶ |
| 300 | 10²¹ | +0.021 | +188 | +151 | +142 | +152 | +173 | 1.08×10¹⁷ |
| 600 | 10¹⁷ | −0.503 | +1015 | +961 | +953 | +973 | +996 | 1.15×10¹³ |
| 600 | 3×10¹⁷ | −0.446 | +920 | +866 | +858 | +878 | +901 | 3.45×10¹³ |
| 600 | 10¹⁸ | −0.384 | +816 | +762 | +754 | +775 | +798 | 1.15×10¹⁴ |
| 600 | 3×10¹⁸ | −0.327 | +721 | +668 | +660 | +680 | +703 | 3.45×10¹⁴ |
| 600 | 10¹⁹ | −0.265 | +618 | +564 | +556 | +576 | +599 | 1.15×10¹⁵ |
| 600 | 3×10¹⁹ | −0.208 | +523 | +469 | +461 | +482 | +505 | 3.44×10¹⁵ |
| 600 | 10²⁰ | −0.144 | +420 | +366 | +356 | +378 | +401 | 1.14×10¹⁶ |
| 600 | 3×10²⁰ | −0.084 | +326 | +272 | +257 | +285 | +307 | 3.36×10¹⁶ |
| 600 | 10²¹ | −0.008 | +223 | +169 | +140 | +182 | +201 | 1.08×10¹⁷ |
| 900 | 10¹⁷ | −0.782 | +1034 | +979 | +997 | +999 | +1013 | 1.00×10¹³ |
| 900 | 3×10¹⁷ | −0.697 | +939 | +884 | +902 | +904 | +918 | 3.01×10¹³ |
| 900 | 10¹⁸ | −0.604 | +835 | +781 | +799 | +800 | +814 | 1.00×10¹⁴ |
| 900 | 3×10¹⁸ | −0.518 | +740 | +686 | +704 | +706 | +720 | 3.01×10¹⁴ |
| 900 | 10¹⁹ | −0.425 | +637 | +582 | +600 | +602 | +616 | 1.00×10¹⁵ |
| 900 | 3×10¹⁹ | −0.339 | +542 | +487 | +505 | +507 | +521 | 3.00×10¹⁵ |
| 900 | 10²⁰ | −0.245 | +438 | +383 | +402 | +403 | +417 | 9.97×10¹⁵ |
| 900 | 3×10²⁰ | −0.156 | +343 | +288 | +307 | +308 | +321 | 2.96×10¹⁶ |
| 900 | 10²¹ | −0.049 | +236 | +180 | +207 | +203 | +214 | 9.50×10¹⁶ |

With four different tenths of the k-points left out of the fit, the mean S at 300 K and 10¹⁹ holes per cm³ is +495.2, +494.1, +497.4 and +494.8.

With electrons, which are too heavy for band transport, so that these are formal values, BoltzTraP2's sums give the following, with S in μV/K:

| T (K) | Net doping per cm³ | Fermi level into the band (eV) | S xx | S yy | S zz | Mean S | Mean S in the second model | σ/τ (S/(m s)) |
| --- | --- | --- | --- | --- | --- | --- | --- | --- |
| 300 | 10¹⁷ | −0.243 | −947 | −878 | −860 | −882 | −889 | 2.82×10¹³ |
| 300 | 3×10¹⁷ | −0.215 | −853 | −784 | −765 | −787 | −795 | 8.46×10¹³ |
| 300 | 10¹⁸ | −0.184 | −749 | −680 | −661 | −683 | −691 | 2.82×10¹⁴ |
| 300 | 3×10¹⁸ | −0.156 | −654 | −585 | −567 | −588 | −596 | 8.45×10¹⁴ |
| 300 | 10¹⁹ | −0.124 | −550 | −481 | −463 | −485 | −492 | 2.81×10¹⁵ |
| 300 | 3×10¹⁹ | −0.096 | −455 | −386 | −367 | −390 | −398 | 8.34×10¹⁵ |
| 300 | 10²⁰ | −0.064 | −349 | −282 | −262 | −286 | −294 | 2.69×10¹⁶ |
| 300 | 3×10²⁰ | −0.033 | −249 | −186 | −162 | −190 | −199 | 7.32×10¹⁶ |
| 300 | 10²¹ | +0.007 | −124 | −84 | −40 | −87 | −100 | 1.76×10¹⁷ |
| 600 | 10¹⁷ | −0.515 | −962 | −917 | −892 | −921 | −929 | 1.42×10¹³ |
| 600 | 3×10¹⁷ | −0.458 | −867 | −823 | −797 | −826 | −834 | 4.26×10¹³ |
| 600 | 10¹⁸ | −0.395 | −763 | −719 | −694 | −722 | −730 | 1.42×10¹⁴ |
| 600 | 3×10¹⁸ | −0.339 | −668 | −624 | −599 | −627 | −635 | 4.26×10¹⁴ |
| 600 | 10¹⁹ | −0.276 | −565 | −521 | −495 | −524 | −532 | 1.42×10¹⁵ |
| 600 | 3×10¹⁹ | −0.219 | −470 | −426 | −400 | −429 | −437 | 4.23×10¹⁵ |
| 600 | 10²⁰ | −0.156 | −365 | −321 | −295 | −324 | −333 | 1.38×10¹⁶ |
| 600 | 3×10²⁰ | −0.096 | −269 | −225 | −197 | −228 | −236 | 3.92×10¹⁶ |
| 600 | 10²¹ | −0.022 | −160 | −114 | −81 | −118 | −126 | 1.08×10¹⁷ |
| 900 | 10¹⁷ | −0.792 | −1032 | −934 | −923 | −943 | −946 | 9.72×10¹² |
| 900 | 3×10¹⁷ | −0.707 | −938 | −839 | −828 | −849 | −852 | 2.92×10¹³ |
| 900 | 10¹⁸ | −0.614 | −834 | −735 | −724 | −745 | −748 | 9.72×10¹³ |
| 900 | 3×10¹⁸ | −0.529 | −739 | −641 | −630 | −650 | −653 | 2.92×10¹⁴ |
| 900 | 10¹⁹ | −0.435 | −636 | −537 | −526 | −546 | −549 | 9.70×10¹⁴ |
| 900 | 3×10¹⁹ | −0.350 | −541 | −442 | −431 | −452 | −455 | 2.90×10¹⁵ |
| 900 | 10²⁰ | −0.255 | −438 | −337 | −327 | −347 | −350 | 9.52×10¹⁵ |
| 900 | 3×10²⁰ | −0.166 | −346 | −241 | −231 | −251 | −254 | 2.74×10¹⁶ |
| 900 | 10²¹ | −0.059 | −252 | −129 | −125 | −143 | −144 | 7.83×10¹⁶ |

With four different tenths of the k-points left out of the fit, the mean S at 300 K and 10¹⁹ electrons per cm³ is −484.4, −484.5, −484.0 and −484.4.

## Ordering F1-533

### From the bands alone

The Seebeck coefficient S is the mean entropy that a carrier takes with it, over its charge. It depends on how the time between collisions changes with energy, and not on its size, so with few carriers, all of one kind, the bands nearly settle it. Rigid bands are filled to each doping. Two simple models show how much it hangs on the scattering: one time for all carriers, and a rate in proportion to the density of states, as sound waves give. σ/τ is the conductivity for each second of that one time. A mean S is tr(σS)/tr σ, in which each direction counts by its conductivity, so off-diagonal terms can put it outside the three entries shown. The second model's rate can turn the sign of S, which is that model's doing and no prediction. Where heat excites about as many carriers as the doping gives, electrons and holes cancel in S, which then hangs on the gap and on the ratio of their times.

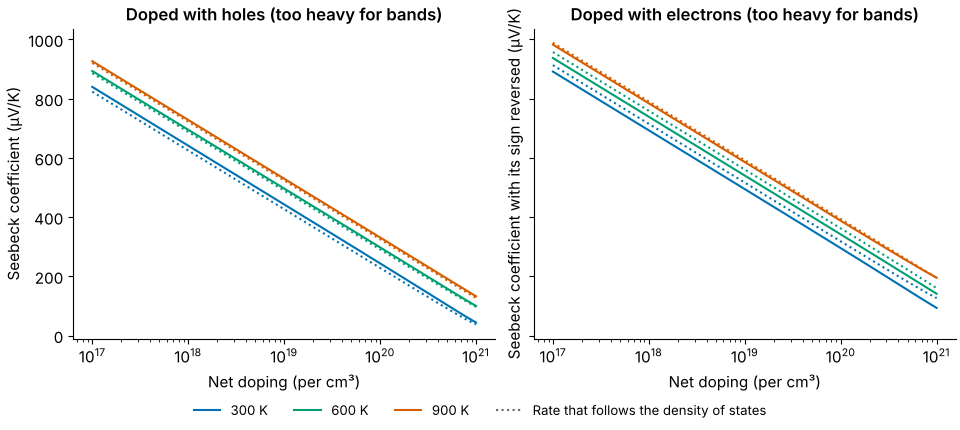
The Seebeck coefficient of ordering F1-533 of NaTi3Al3Br4Cl18 (F1) from its bands alone, for grains side by side. Solid lines give every carrier the same time between collisions, and dotted ones a rate of scattering in proportion to the density of states. Where the carriers are too heavy for bands, the values are only formal.

With holes, which are too heavy for band transport, so that these are formal values, BoltzTraP2's sums give the following, with S in μV/K:

| T (K) | Net doping per cm³ | Fermi level into the band (eV) | S xx | S yy | S zz | Mean S | Mean S in the second model | σ/τ (S/(m s)) |
| --- | --- | --- | --- | --- | --- | --- | --- | --- |
| 300 | 10¹⁷ | −0.220 | +830 | +861 | +885 | +840 | +824 | 1.45×10¹⁴ |
| 300 | 3×10¹⁷ | −0.192 | +736 | +766 | +791 | +745 | +729 | 4.34×10¹⁴ |
| 300 | 10¹⁸ | −0.160 | +632 | +663 | +687 | +641 | +625 | 1.45×10¹⁵ |
| 300 | 3×10¹⁸ | −0.132 | +537 | +568 | +592 | +547 | +531 | 4.33×10¹⁵ |
| 300 | 10¹⁹ | −0.101 | +433 | +465 | +488 | +443 | +427 | 1.44×10¹⁶ |
| 300 | 3×10¹⁹ | −0.072 | +338 | +371 | +394 | +348 | +332 | 4.25×10¹⁶ |
| 300 | 10²⁰ | −0.039 | +232 | +270 | +290 | +244 | +229 | 1.35×10¹⁷ |
| 300 | 3×10²⁰ | −0.006 | +130 | +185 | +199 | +148 | +134 | 3.50×10¹⁷ |
| 300 | 10²¹ | +0.042 | −1 | +111 | +142 | +44 | +38 | 7.18×10¹⁷ |
| 600 | 10¹⁷ | −0.480 | +865 | +940 | +1105 | +894 | +886 | 7.38×10¹³ |
| 600 | 3×10¹⁷ | −0.423 | +771 | +845 | +1010 | +799 | +792 | 2.21×10¹⁴ |
| 600 | 10¹⁸ | −0.361 | +667 | +741 | +906 | +695 | +688 | 7.38×10¹⁴ |
| 600 | 3×10¹⁸ | −0.304 | +572 | +647 | +812 | +600 | +593 | 2.21×10¹⁵ |
| 600 | 10¹⁹ | −0.242 | +468 | +543 | +708 | +497 | +489 | 7.35×10¹⁵ |
| 600 | 3×10¹⁹ | −0.185 | +373 | +449 | +614 | +402 | +395 | 2.19×10¹⁶ |
| 600 | 10²⁰ | −0.121 | +268 | +346 | +512 | +298 | +291 | 7.09×10¹⁶ |
| 600 | 3×10²⁰ | −0.059 | +169 | +253 | +423 | +203 | +197 | 1.96×10¹⁷ |
| 600 | 10²¹ | +0.020 | +53 | +153 | +329 | +100 | +97 | 4.98×10¹⁷ |
| 900 | 10¹⁷ | −0.755 | +896 | +966 | +1132 | +927 | +921 | 4.84×10¹³ |
| 900 | 3×10¹⁷ | −0.669 | +801 | +871 | +1037 | +832 | +826 | 1.45×10¹⁴ |
| 900 | 10¹⁸ | −0.576 | +698 | +767 | +933 | +728 | +722 | 4.84×10¹⁴ |
| 900 | 3×10¹⁸ | −0.491 | +603 | +673 | +839 | +634 | +628 | 1.45×10¹⁵ |
| 900 | 10¹⁹ | −0.397 | +499 | +569 | +735 | +530 | +524 | 4.83×10¹⁵ |
| 900 | 3×10¹⁹ | −0.312 | +404 | +474 | +640 | +435 | +429 | 1.44×10¹⁶ |
| 900 | 10²⁰ | −0.217 | +300 | +370 | +536 | +331 | +325 | 4.71×10¹⁶ |
| 900 | 3×10²⁰ | −0.127 | +203 | +275 | +440 | +236 | +230 | 1.33×10¹⁷ |
| 900 | 10²¹ | −0.018 | +95 | +169 | +329 | +133 | +127 | 3.67×10¹⁷ |

With four different tenths of the k-points left out of the fit, the mean S at 300 K and 10¹⁹ holes per cm³ is +442.4, +443.7, +441.0 and +443.8.

With electrons, which are too heavy for band transport, so that these are formal values, BoltzTraP2's sums give the following, with S in μV/K:

| T (K) | Net doping per cm³ | Fermi level into the band (eV) | S xx | S yy | S zz | Mean S | Mean S in the second model | σ/τ (S/(m s)) |
| --- | --- | --- | --- | --- | --- | --- | --- | --- |
| 300 | 10¹⁷ | −0.249 | −915 | −888 | −891 | −892 | −913 | 1.36×10¹³ |
| 300 | 3×10¹⁷ | −0.221 | −820 | −793 | −796 | −797 | −819 | 4.07×10¹³ |
| 300 | 10¹⁸ | −0.190 | −716 | −689 | −693 | −693 | −715 | 1.35×10¹⁴ |
| 300 | 3×10¹⁸ | −0.161 | −621 | −595 | −598 | −598 | −620 | 4.06×10¹⁴ |
| 300 | 10¹⁹ | −0.130 | −518 | −491 | −494 | −495 | −517 | 1.35×10¹⁵ |
| 300 | 3×10¹⁹ | −0.102 | −422 | −396 | −399 | −400 | −422 | 4.02×10¹⁵ |
| 300 | 10²⁰ | −0.070 | −317 | −292 | −294 | −295 | −318 | 1.30×10¹⁶ |
| 300 | 3×10²⁰ | −0.039 | −218 | −195 | −197 | −199 | −224 | 3.59×10¹⁶ |
| 300 | 10²¹ | 0.000 | −100 | −92 | −85 | −93 | −126 | 8.87×10¹⁶ |
| 600 | 10¹⁷ | −0.521 | −968 | −931 | −923 | −937 | −958 | 7.39×10¹² |
| 600 | 3×10¹⁷ | −0.464 | −874 | −837 | −829 | −843 | −863 | 2.22×10¹³ |
| 600 | 10¹⁸ | −0.402 | −770 | −733 | −725 | −739 | −759 | 7.39×10¹³ |
| 600 | 3×10¹⁸ | −0.345 | −675 | −638 | −630 | −644 | −665 | 2.22×10¹⁴ |
| 600 | 10¹⁹ | −0.282 | −571 | −534 | −526 | −540 | −561 | 7.37×10¹⁴ |
| 600 | 3×10¹⁹ | −0.225 | −477 | −440 | −431 | −446 | −466 | 2.20×10¹⁵ |
| 600 | 10²⁰ | −0.162 | −373 | −336 | −327 | −342 | −362 | 7.22×10¹⁵ |
| 600 | 3×10²⁰ | −0.102 | −279 | −240 | −230 | −246 | −267 | 2.07×10¹⁶ |
| 600 | 10²¹ | −0.028 | −182 | −133 | −120 | −141 | −160 | 5.88×10¹⁶ |
| 900 | 10¹⁷ | −0.798 | −1063 | −961 | −966 | −983 | −989 | 5.77×10¹² |
| 900 | 3×10¹⁷ | −0.713 | −968 | −866 | −872 | −888 | −894 | 1.73×10¹³ |
| 900 | 10¹⁸ | −0.620 | −865 | −762 | −768 | −784 | −791 | 5.77×10¹³ |
| 900 | 3×10¹⁸ | −0.535 | −770 | −668 | −673 | −690 | −696 | 1.73×10¹⁴ |
| 900 | 10¹⁹ | −0.441 | −666 | −564 | −570 | −586 | −592 | 5.76×10¹⁴ |
| 900 | 3×10¹⁹ | −0.355 | −572 | −469 | −475 | −491 | −497 | 1.72×10¹⁵ |
| 900 | 10²⁰ | −0.261 | −470 | −365 | −371 | −388 | −394 | 5.69×10¹⁵ |
| 900 | 3×10²⁰ | −0.172 | −378 | −270 | −277 | −294 | −299 | 1.66×10¹⁶ |
| 900 | 10²¹ | −0.065 | −289 | −166 | −178 | −195 | −195 | 5.04×10¹⁶ |

With four different tenths of the k-points left out of the fit, the mean S at 300 K and 10¹⁹ electrons per cm³ is −494.5, −494.7, −493.9 and −494.6.

### Limits

The error bar on a Seebeck coefficient from the bands alone is its largest change when a tenth of the k-points is left out of the fit. That covers the sampling alone, and not the functional or the model. Spin–orbit coupling is left out of F1-1, F1-1070 and F1-533, though heavy elements make up much of a band edge in the run that relaxed the cell, so that side's mass is uncertain. No power factor of F1-1 is given for holes. The holes' conductivity mass is over 3 electron masses, so they would go only about an atomic spacing between collisions, and band transport doesn't describe them. No power factor of F1-1 is given for electrons. The electrons' conductivity mass is over 3 electron masses, so they would go only about an atomic spacing between collisions, and band transport doesn't describe them. The holes are so heavy that they may hop, and the Seebeck coefficient of a band then doesn't apply. The electrons are so heavy that they may hop, and the Seebeck coefficient of a band then doesn't apply. The bands are taken as rigid, and as they are at 0 K. Whether the crystal can be doped so far, or survives these temperatures, isn't decided here.
